# The statistical mechanics of MnAg2B12O21

The nominal charges in MnAg2B12O21 are Mn +2, Ag +2, B +3 and O -2. This works out the orderings within each of its polymorphs, which polymorph is lowest at each temperature, and whether it would split into other compounds. These energies come from a learned interatomic potential, not from DFT, and are for static structures at zero pressure. Heights are in meV per atom above the lowest state that the search found. A structure is given by its space group, its conventional cell in Å and degrees, and one atom of each site, with its Wyckoff position and fractional coordinates. Wave vectors and meshes refer to the primitive cell that was calculated, which isn't always the one printed. An atom's neighbours are those within 1.2 times the distance of its nearest, with each distance scaled by the two atoms' covalent radii, and any within the sum of those radii.

## Exchanges

The energy in eV to exchange two atoms and relax, from the cheapest to the dearest exchange tried:
In S1, in a cell of 36 atoms: B with Mn, 1.65 to 1.74; B with Ag, 3.16 to 7.23; Mn with Ag, 1.76.
In S2, in a cell of 36 atoms: B with Mn, 0.79 to 3.13; B with Ag, 2.25 to 12.64; Mn with Ag, 1.02.
In S3, in a cell of 36 atoms: B with Mn, 1.57 to 3.06; B with Ag, 1.47 to 5.47; Mn with Ag, 2.61 to 2.84.
In S4, in a cell of 36 atoms: B with Mn, 0.64 to 2.01; B with Ag, 1.71 to 7.71; Mn with Ag, 0.55 to 1.65.
In S5, in a cell of 36 atoms: B with Mn, 0.62 to 2.18; B with Ag, 2.25 to 10.83; Mn with Ag, 2.21 to 2.38.
In S7, in a cell of 36 atoms: B with Mn, 1.51 to 3.28; B with Ag, 3.15 to 8.47; Mn with Ag, 0.80.
In S8, in a cell of 36 atoms: B with Mn, 0.56 to 3.49; B with Ag, 0.46 to 8.28; Mn with Ag, 2.61 to 2.66.
In S9, in a cell of 36 atoms: B with Mn, 0.60 to 2.09; B with Ag, 1.34 to 8.94; Mn with Ag, 0.54 to 1.74.
In S10, in a cell of 36 atoms: B with Mn, 0.67 to 1.18; B with Ag, 1.50 to 5.02; Mn with Ag, 0.53 to 1.11.

## Framework F1

Framework F1 was taken from state S4. In its cell of 36 atoms, Mn and Ag share sites, which gives 3 arrangements. With the shared sites taken as alike it has space group P1, and 1 symmetry operations map the cell on itself. Symmetry leaves 3 distinct ones, and all were relaxed.

At 300 K, kT = 0.02585 eV. For F1, the 3 largest terms g exp(−ΔE/kT), with ΔE in eV for the cell of 36 atoms above its lowest ordering, and g the number of arrangements that an ordering stands for:
1 × exp(−0.0000/0.02585) = 1
1 × exp(−0.5547/0.02585) = 4.798e-10
1 × exp(−1.6525/0.02585) = 1.737e-28
Z = 1, so F = −kT ln Z = 0.0000 eV for the cell, or 0.00 meV/atom. The mean ΔE is 0.0000 eV, so S = ln Z + ⟨ΔE⟩/kT = 0.000 + 0.000 = 0.000 k for the cell, against ln 3 = 1.099 k for a random arrangement.

At 900 K, kT = 0.07756 eV. For F1, the 3 largest terms g exp(−ΔE/kT), with ΔE in eV for the cell of 36 atoms above its lowest ordering, and g the number of arrangements that an ordering stands for:
1 × exp(−0.0000/0.07756) = 1
1 × exp(−0.5547/0.07756) = 0.0007829
1 × exp(−1.6525/0.07756) = 5.579e-10
Z = 1.001, so F = −kT ln Z = -0.0001 eV for the cell, or 0.00 meV/atom. The mean ΔE is 0.0004 eV, so S = ln Z + ⟨ΔE⟩/kT = 0.001 + 0.006 = 0.006 k for the cell, against ln 3 = 1.099 k for a random arrangement.

For F1 against temperature: the mean energy and the free energy of the arrangements (meV/atom above the lowest state, without vibrations), their entropy and heat capacity (k per atom), the lowest ordering's share, and the Warren–Cowley parameters of nearest shared sites (Mn-Ag), which are negative where unlike neighbours are commoner than by chance. Where the atoms' sizes differ much, that shell can miss the longer bonds, and since the parameters are normalised by the overall composition they can then pass their usual bounds. An ordering's symmetry copies count as arrangements here. A random arrangement's entropy is 0.031 k per atom.
100 K: E +10.2, F +10.2, S 0.000, C 0.000, lowest 100%, α -1.25
200 K: E +10.2, F +10.2, S 0.000, C 0.000, lowest 100%, α -1.25
300 K: E +10.2, F +10.2, S 0.000, C 0.000, lowest 100%, α -1.25
450 K: E +10.2, F +10.2, S 0.000, C 0.000, lowest 100%, α -1.25
600 K: E +10.2, F +10.2, S 0.000, C 0.000, lowest 100%, α -1.25
750 K: E +10.3, F +10.2, S 0.000, C 0.000, lowest 100%, α -1.25
900 K: E +10.3, F +10.2, S 0.000, C 0.001, lowest 100%, α -1.25
1050 K: E +10.3, F +10.2, S 0.000, C 0.002, lowest 100%, α -1.25
1200 K: E +10.3, F +10.2, S 0.001, C 0.004, lowest 100%, α -1.25
1500 K: E +10.5, F +10.2, S 0.002, C 0.007, lowest 99%, α -1.25
1800 K: E +10.7, F +10.1, S 0.003, C 0.009, lowest 97%, α -1.25

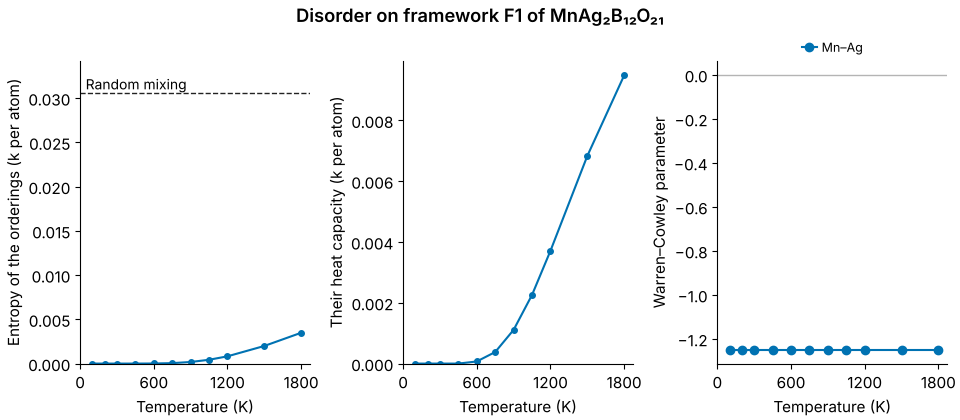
The orderings of framework F1 in equilibrium, without vibrations. Their entropy is 0.000 k per atom at 300 K and 0.000 at 900 K, against 0.031 for random mixing. A negative Warren–Cowley parameter means that unlike neighbours are commoner than by chance.

The lowest ordering of F1:
P1; a 6.754, b 7.132, c 8.331, α 67.9, β 82.6, γ 88.5
Mn 0.976 0.051 0.019
Ag 0.549 0.531 0.453
Ag 0.998 0.540 0.000
B 0.884 0.634 0.618
B 0.295 0.763 0.160
B 0.586 0.306 0.130
B 0.827 0.223 0.342
B 0.185 0.806 0.623
B 0.405 0.775 0.857
B 0.111 0.433 0.372
B 0.689 0.306 0.832
B 0.343 0.278 0.958
B 0.910 0.209 0.623
B 0.646 0.802 0.031
B 0.034 0.911 0.352
O 0.019 0.676 0.718
O 0.257 0.765 0.988
O 0.733 0.301 0.000
O 0.979 0.401 0.272
O 0.143 0.284 0.938
O 0.844 0.804 0.051
O 0.843 0.163 0.800
O 0.150 0.906 0.188
O 0.265 0.569 0.306
O 0.727 0.501 0.689
O 0.638 0.306 0.280
O 0.356 0.791 0.699
O 0.083 0.323 0.551
O 0.485 0.246 0.840
O 0.600 0.766 0.886
O 0.174 0.936 0.461
O 0.795 0.153 0.530
O 0.392 0.321 0.097
O 0.502 0.823 0.151
O 0.912 0.726 0.444
O 0.902 0.074 0.276
Mn has 5 O at 1.89–2.21 Å; Ag has 5 or 6 O at 2.10–2.83 Å; B has 3 or 4 O at 1.33–1.54 Å.
Volume 10.24 Å³/atom. Energy +10.2 meV/atom.

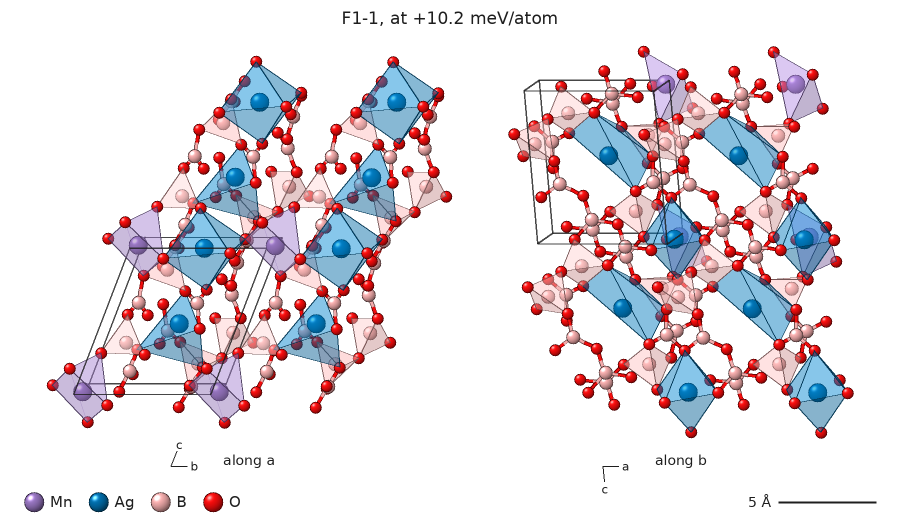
F1-1, at +10.2 meV/atom, seen along a (left) and along b (right), with its conventional cell outlined. Polyhedra are drawn round Mn, Ag and B where four to nine neighbours enclose it.

The special quasirandom structure of F1, relaxed:
P1; a 6.786, b 7.164, c 8.322, α 110.5, β 98.4, γ 90.1
Mn 0.005 0.470 0.004
Ag 0.002 0.962 0.994
Ag 0.444 0.459 0.443
B 0.122 0.364 0.613
B 0.705 0.248 0.157
B 0.410 0.689 0.143
B 0.167 0.781 0.352
B 0.823 0.191 0.614
B 0.605 0.227 0.847
B 0.889 0.565 0.378
B 0.311 0.678 0.840
B 0.654 0.729 0.980
B 0.090 0.783 0.628
B 0.357 0.195 0.009
B 0.976 0.087 0.349
O 0.985 0.327 0.711
O 0.748 0.278 0.994
O 0.265 0.646 0.996
O 0.016 0.601 0.279
O 0.849 0.710 0.952
O 0.158 0.213 0.028
O 0.161 0.825 0.807
O 0.850 0.100 0.182
O 0.734 0.425 0.312
O 0.278 0.502 0.686
O 0.356 0.702 0.295
O 0.656 0.192 0.688
O 0.916 0.668 0.556
O 0.510 0.758 0.861
O 0.409 0.214 0.861
O 0.831 0.065 0.454
O 0.203 0.848 0.540
O 0.606 0.700 0.125
O 0.498 0.179 0.135
O 0.100 0.272 0.440
O 0.100 0.928 0.284
Mn has 6 O at 2.14–2.27 Å; Ag has 4 or 5 O at 1.97–2.72 Å (uncounted ones from 2.51); B has 3 or 4 O at 1.32–1.56 Å.
Volume 10.40 Å³/atom. Energy +25.6 meV/atom.

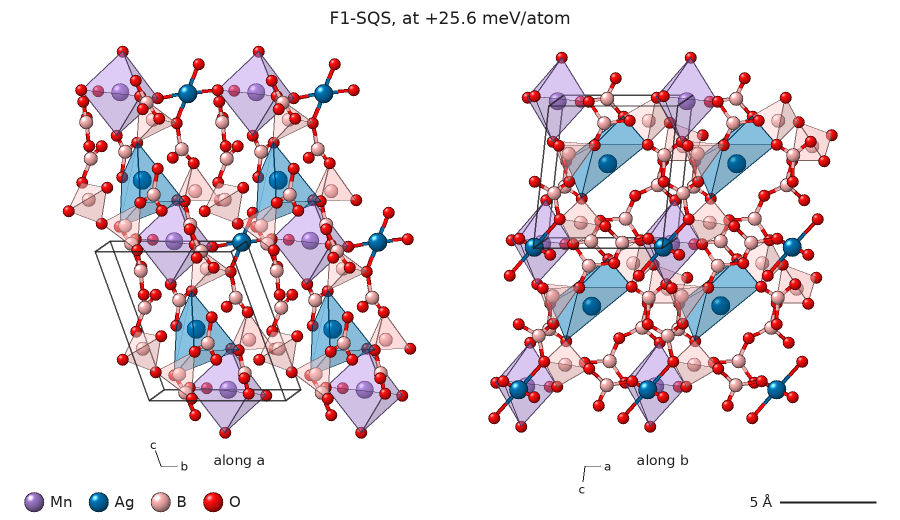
F1-SQS, at +25.6 meV/atom, seen along a (left) and along b (right), with its conventional cell outlined. Polyhedra are drawn round Mn, Ag and B where four to nine neighbours enclose it.

## Framework F2

Framework F2 was taken from state S9. In its cell of 36 atoms, Mn and Ag share sites, which gives 3 arrangements. With the shared sites taken as alike it has space group P1, and 1 symmetry operations map the cell on itself. Symmetry leaves 3 distinct ones, and all were relaxed.

At 300 K, kT = 0.02585 eV. For F2, the 3 largest terms g exp(−ΔE/kT), with ΔE in eV for the cell of 36 atoms above its lowest ordering, and g the number of arrangements that an ordering stands for:
1 × exp(−0.0000/0.02585) = 1
1 × exp(−0.5474/0.02585) = 6.365e-10
1 × exp(−1.7372/0.02585) = 6.547e-30
Z = 1, so F = −kT ln Z = 0.0000 eV for the cell, or 0.00 meV/atom. The mean ΔE is 0.0000 eV, so S = ln Z + ⟨ΔE⟩/kT = 0.000 + 0.000 = 0.000 k for the cell, against ln 3 = 1.099 k for a random arrangement.

At 900 K, kT = 0.07756 eV. For F2, the 3 largest terms g exp(−ΔE/kT), with ΔE in eV for the cell of 36 atoms above its lowest ordering, and g the number of arrangements that an ordering stands for:
1 × exp(−0.0000/0.07756) = 1
1 × exp(−0.5474/0.07756) = 0.0008602
1 × exp(−1.7372/0.07756) = 1.871e-10
Z = 1.001, so F = −kT ln Z = -0.0001 eV for the cell, or 0.00 meV/atom. The mean ΔE is 0.0005 eV, so S = ln Z + ⟨ΔE⟩/kT = 0.001 + 0.006 = 0.007 k for the cell, against ln 3 = 1.099 k for a random arrangement.

For F2 against temperature: the mean energy and the free energy of the arrangements (meV/atom above the lowest state, without vibrations), their entropy and heat capacity (k per atom), the lowest ordering's share, and the Warren–Cowley parameters of nearest shared sites (Mn-Ag), which are negative where unlike neighbours are commoner than by chance. Where the atoms' sizes differ much, that shell can miss the longer bonds, and since the parameters are normalised by the overall composition they can then pass their usual bounds. An ordering's symmetry copies count as arrangements here. A random arrangement's entropy is 0.031 k per atom.
100 K: E +13.8, F +13.8, S 0.000, C 0.000, lowest 100%, α -1.25
200 K: E +13.8, F +13.8, S 0.000, C 0.000, lowest 100%, α -1.25
300 K: E +13.8, F +13.8, S 0.000, C 0.000, lowest 100%, α -1.25
450 K: E +13.8, F +13.8, S 0.000, C 0.000, lowest 100%, α -1.25
600 K: E +13.8, F +13.8, S 0.000, C 0.000, lowest 100%, α -1.25
750 K: E +13.8, F +13.8, S 0.000, C 0.000, lowest 100%, α -1.25
900 K: E +13.8, F +13.8, S 0.000, C 0.001, lowest 100%, α -1.25
1050 K: E +13.8, F +13.8, S 0.000, C 0.002, lowest 100%, α -1.25
1200 K: E +13.9, F +13.8, S 0.001, C 0.004, lowest 100%, α -1.25
1500 K: E +14.0, F +13.8, S 0.002, C 0.007, lowest 99%, α -1.25
1800 K: E +14.2, F +13.7, S 0.004, C 0.010, lowest 97%, α -1.25

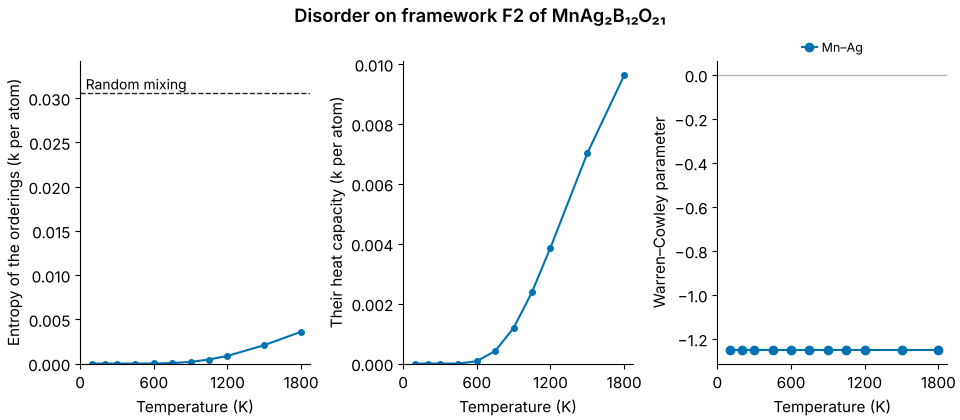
The orderings of framework F2 in equilibrium, without vibrations. Their entropy is 0.000 k per atom at 300 K and 0.000 at 900 K, against 0.031 for random mixing. A negative Warren–Cowley parameter means that unlike neighbours are commoner than by chance.

The lowest ordering of F2:
P1; a 6.874, b 7.234, c 8.179, α 108.8, β 97.9, γ 90.2
Mn 0.028 0.964 0.025
Ag 0.563 0.720 0.568
Ag 0.015 0.468 0.005
B 0.131 0.369 0.622
B 0.727 0.255 0.172
B 0.418 0.704 0.151
B 0.177 0.790 0.354
B 0.833 0.193 0.623
B 0.618 0.236 0.857
B 0.900 0.569 0.375
B 0.300 0.685 0.841
B 0.648 0.756 0.976
B 0.087 0.789 0.633
B 0.383 0.189 0.029
B 0.989 0.100 0.359
O 0.987 0.332 0.720
O 0.765 0.287 0.000
O 0.266 0.661 0.009
O 0.035 0.608 0.280
O 0.834 0.764 0.943
O 0.191 0.178 0.046
O 0.146 0.823 0.811
O 0.879 0.122 0.196
O 0.750 0.435 0.315
O 0.274 0.510 0.697
O 0.371 0.726 0.309
O 0.664 0.188 0.693
O 0.916 0.678 0.552
O 0.494 0.769 0.855
O 0.427 0.226 0.880
O 0.850 0.067 0.467
O 0.203 0.853 0.543
O 0.608 0.718 0.124
O 0.533 0.171 0.148
O 0.116 0.271 0.452
O 0.104 0.934 0.281
Mn has 5 O at 1.85–2.16 Å; Ag has 4 or 5 O at 2.13–2.66 Å (uncounted ones from 2.63); B has 3 or 4 O at 1.33–1.55 Å.
Volume 10.58 Å³/atom. Energy +13.8 meV/atom.

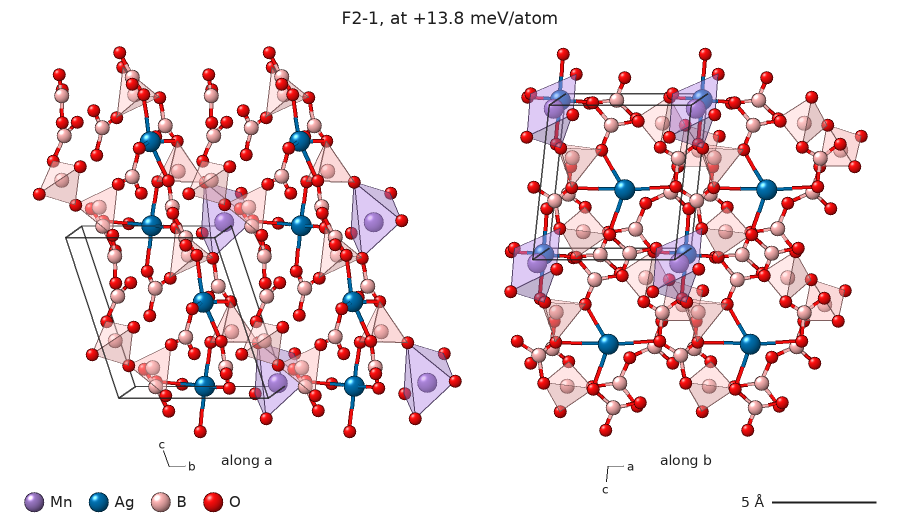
F2-1, at +13.8 meV/atom, seen along a (left) and along b (right), with its conventional cell outlined. Polyhedra are drawn round Mn and B where four to nine neighbours enclose it.

The special quasirandom structure of F2, relaxed:
P1; a 6.787, b 7.162, c 8.322, α 110.5, β 98.4, γ 90.1
Mn 0.017 0.485 0.013
Ag 0.014 0.977 0.003
Ag 0.455 0.472 0.452
B 0.133 0.379 0.623
B 0.717 0.263 0.167
B 0.421 0.704 0.153
B 0.179 0.796 0.361
B 0.835 0.206 0.624
B 0.617 0.241 0.857
B 0.900 0.580 0.387
B 0.323 0.693 0.850
B 0.665 0.745 0.990
B 0.102 0.798 0.638
B 0.368 0.210 0.018
B 0.988 0.101 0.359
O 0.996 0.342 0.721
O 0.760 0.293 0.004
O 0.277 0.661 0.006
O 0.027 0.616 0.288
O 0.861 0.725 0.962
O 0.169 0.228 0.037
O 0.173 0.840 0.817
O 0.862 0.115 0.191
O 0.746 0.440 0.322
O 0.289 0.517 0.695
O 0.368 0.716 0.305
O 0.667 0.207 0.698
O 0.928 0.683 0.566
O 0.522 0.773 0.871
O 0.421 0.228 0.870
O 0.843 0.079 0.464
O 0.215 0.863 0.550
O 0.617 0.715 0.134
O 0.510 0.193 0.145
O 0.112 0.287 0.450
O 0.111 0.943 0.294
Mn has 6 O at 2.14–2.27 Å; Ag has 4 or 5 O at 1.97–2.71 Å (uncounted ones from 2.51); B has 3 or 4 O at 1.32–1.56 Å.
Volume 10.39 Å³/atom. Energy +25.6 meV/atom.

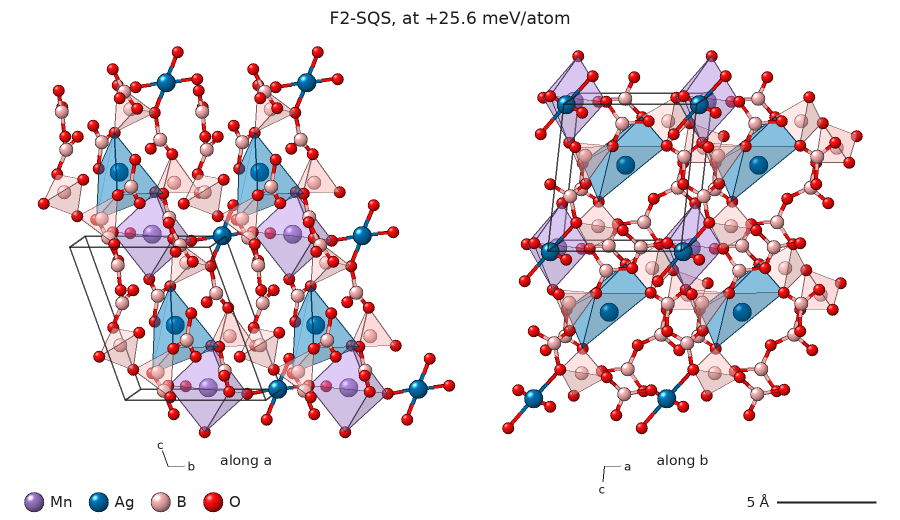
F2-SQS, at +25.6 meV/atom, seen along a (left) and along b (right), with its conventional cell outlined. Polyhedra are drawn round Mn, Ag and B where four to nine neighbours enclose it.

## Framework F3

Framework F3 was taken from state S10. In its cell of 36 atoms, Mn and Ag share sites, which gives 3 arrangements. With the shared sites taken as alike it has space group P1, and 1 symmetry operations map the cell on itself. Symmetry leaves 3 distinct ones, and all were relaxed.

At 300 K, kT = 0.02585 eV. For F3, the 3 largest terms g exp(−ΔE/kT), with ΔE in eV for the cell of 36 atoms above its lowest ordering, and g the number of arrangements that an ordering stands for:
1 × exp(−0.0000/0.02585) = 1
1 × exp(−0.5287/0.02585) = 1.313e-09
1 × exp(−1.1059/0.02585) = 2.639e-19
Z = 1, so F = −kT ln Z = 0.0000 eV for the cell, or 0.00 meV/atom. The mean ΔE is 0.0000 eV, so S = ln Z + ⟨ΔE⟩/kT = 0.000 + 0.000 = 0.000 k for the cell, against ln 3 = 1.099 k for a random arrangement.

At 900 K, kT = 0.07756 eV. For F3, the 3 largest terms g exp(−ΔE/kT), with ΔE in eV for the cell of 36 atoms above its lowest ordering, and g the number of arrangements that an ordering stands for:
1 × exp(−0.0000/0.07756) = 1
1 × exp(−0.5287/0.07756) = 0.001095
1 × exp(−1.1059/0.07756) = 6.414e-07
Z = 1.001, so F = −kT ln Z = -0.0001 eV for the cell, or 0.00 meV/atom. The mean ΔE is 0.0006 eV, so S = ln Z + ⟨ΔE⟩/kT = 0.001 + 0.007 = 0.009 k for the cell, against ln 3 = 1.099 k for a random arrangement.

For F3 against temperature: the mean energy and the free energy of the arrangements (meV/atom above the lowest state, without vibrations), their entropy and heat capacity (k per atom), the lowest ordering's share, and the Warren–Cowley parameters of nearest shared sites (Mn-Ag), which are negative where unlike neighbours are commoner than by chance. Where the atoms' sizes differ much, that shell can miss the longer bonds, and since the parameters are normalised by the overall composition they can then pass their usual bounds. An ordering's symmetry copies count as arrangements here. A random arrangement's entropy is 0.031 k per atom.
100 K: E +14.7, F +14.7, S 0.000, C 0.000, lowest 100%, α -1.25
200 K: E +14.7, F +14.7, S 0.000, C 0.000, lowest 100%, α -1.25
300 K: E +14.7, F +14.7, S 0.000, C 0.000, lowest 100%, α -1.25
450 K: E +14.7, F +14.7, S 0.000, C 0.000, lowest 100%, α -1.25
600 K: E +14.7, F +14.7, S 0.000, C 0.000, lowest 100%, α -1.25
750 K: E +14.7, F +14.7, S 0.000, C 0.001, lowest 100%, α -1.25
900 K: E +14.8, F +14.7, S 0.000, C 0.001, lowest 100%, α -1.25
1050 K: E +14.8, F +14.7, S 0.001, C 0.003, lowest 100%, α -1.25
1200 K: E +14.8, F +14.7, S 0.001, C 0.004, lowest 99%, α -1.24
1500 K: E +15.0, F +14.7, S 0.002, C 0.008, lowest 98%, α -1.23
1800 K: E +15.2, F +14.6, S 0.004, C 0.011, lowest 97%, α -1.21

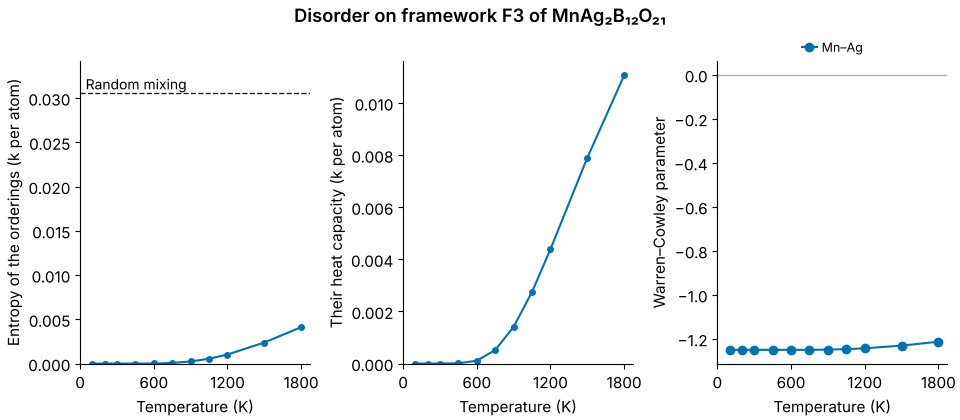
The orderings of framework F3 in equilibrium, without vibrations. Their entropy is 0.000 k per atom at 300 K and 0.000 at 900 K, against 0.031 for random mixing. A negative Warren–Cowley parameter means that unlike neighbours are commoner than by chance.

The lowest ordering of F3:
P1; a 6.877, b 7.335, c 8.198, α 109.3, β 97.3, γ 90.6
Mn 0.009 0.959 0.009
Ag 0.423 0.149 0.391
Ag 0.996 0.479 0.997
B 0.117 0.376 0.614
B 0.715 0.260 0.156
B 0.396 0.709 0.143
B 0.152 0.800 0.347
B 0.812 0.216 0.613
B 0.598 0.248 0.846
B 0.883 0.570 0.367
B 0.288 0.687 0.832
B 0.628 0.755 0.968
B 0.069 0.787 0.623
B 0.365 0.188 0.015
B 0.964 0.109 0.344
O 0.973 0.339 0.711
O 0.748 0.287 0.984
O 0.247 0.661 0.999
O 0.014 0.618 0.271
O 0.818 0.762 0.939
O 0.176 0.173 0.039
O 0.133 0.820 0.801
O 0.863 0.129 0.180
O 0.736 0.435 0.299
O 0.264 0.510 0.688
O 0.347 0.752 0.304
O 0.639 0.223 0.682
O 0.911 0.659 0.546
O 0.478 0.775 0.852
O 0.408 0.230 0.870
O 0.816 0.094 0.452
O 0.166 0.873 0.535
O 0.587 0.716 0.115
O 0.517 0.175 0.135
O 0.104 0.272 0.443
O 0.077 0.942 0.271
Mn has 5 O at 1.83–2.18 Å; Ag has 4 or 6 O at 2.12–2.79 Å (uncounted ones from 2.57); B has 3 or 4 O at 1.33–1.53 Å.
Volume 10.73 Å³/atom. Energy +14.7 meV/atom.

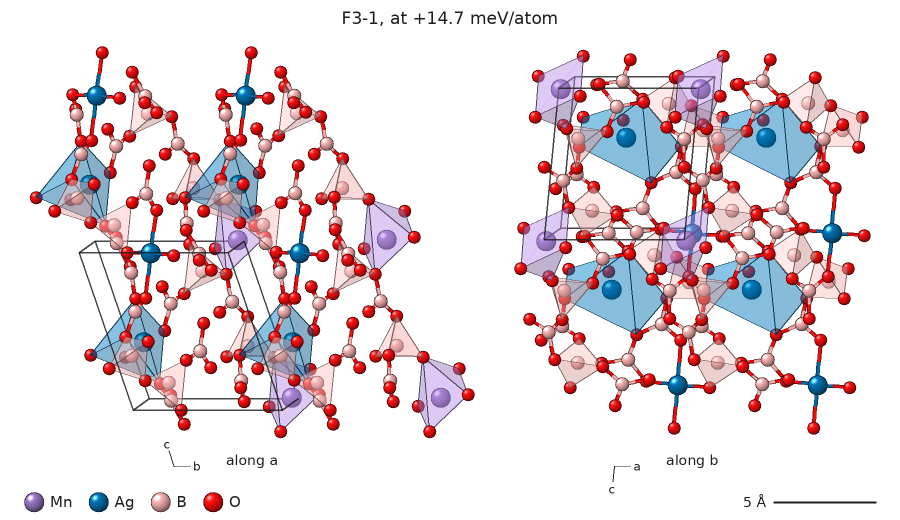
F3-1, at +14.7 meV/atom, seen along a (left) and along b (right), with its conventional cell outlined. Polyhedra are drawn round Mn, Ag and B where four to nine neighbours enclose it.

The special quasirandom structure of F3, relaxed:
P1; a 6.791, b 7.224, c 8.309, α 110.1, β 98.9, γ 90.7
Mn 0.998 0.482 0.000
Ag 0.992 0.970 0.986
Ag 0.412 0.162 0.383
B 0.109 0.380 0.611
B 0.700 0.261 0.148
B 0.404 0.707 0.147
B 0.160 0.799 0.352
B 0.807 0.207 0.607
B 0.590 0.239 0.837
B 0.886 0.572 0.369
B 0.301 0.686 0.839
B 0.645 0.740 0.979
B 0.083 0.792 0.624
B 0.345 0.205 0.000
B 0.959 0.103 0.343
O 0.968 0.338 0.706
O 0.738 0.287 0.981
O 0.257 0.656 0.997
O 0.016 0.618 0.274
O 0.840 0.720 0.950
O 0.148 0.221 0.021
O 0.152 0.834 0.805
O 0.841 0.111 0.172
O 0.734 0.432 0.298
O 0.264 0.514 0.688
O 0.355 0.748 0.303
O 0.635 0.206 0.675
O 0.915 0.668 0.548
O 0.500 0.769 0.861
O 0.395 0.226 0.853
O 0.808 0.084 0.445
O 0.189 0.871 0.540
O 0.600 0.712 0.125
O 0.491 0.186 0.124
O 0.088 0.284 0.438
O 0.086 0.948 0.284
Mn has 6 O at 2.13–2.28 Å; Ag has 4 or 5 O at 1.98–2.76 Å (uncounted ones from 2.52); B has 3 or 4 O at 1.32–1.54 Å.
Volume 10.48 Å³/atom. Energy +29.4 meV/atom.

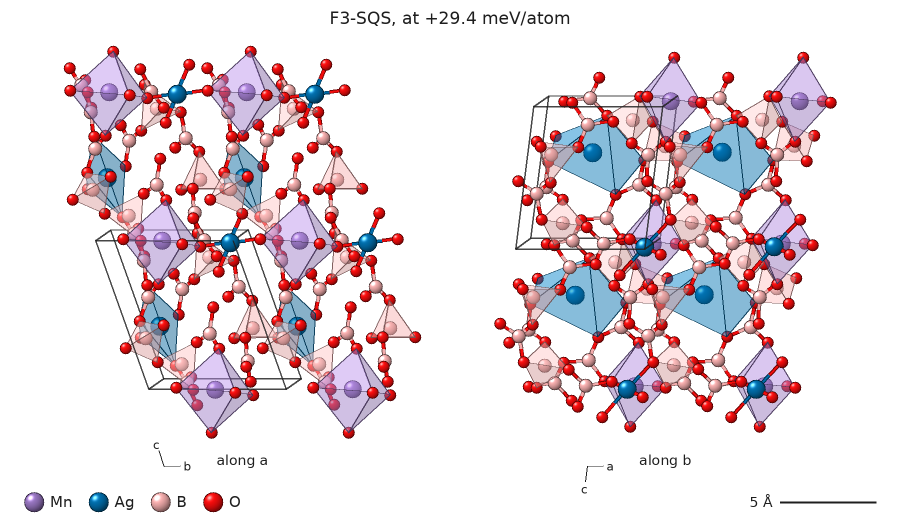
F3-SQS, at +29.4 meV/atom, seen along a (left) and along b (right), with its conventional cell outlined. Polyhedra are drawn round Mn, Ag and B where four to nine neighbours enclose it.

## Competing phases

134 phases of these elements were relaxed in the same potential. They are known or predicted structures, some with an element swapped. The lowest mixture of them with the composition MnAg2B12O21, by shares of the atoms, with formation energies in eV per atom:
0.0833 of MnO2 (Pnnm), -1.7927
0.4167 of B2O3 (Cmc21), -2.6511
0.5000 of AgB3O5 (Pna21), -2.2681
The mixture's formation energy is -2.3881 and that of the lowest state of MnAg2B12O21 is -2.3327 eV per atom, so the crystal lies 55.4 meV/atom above the mixture at 0 K, without zero-point energy. At 0 K in this potential, MnAg2B12O21 is unstable against decomposition into MnO2, B2O3 and AgB3O5. A competing phase that the list lacks would raise that height.

Other phases, with the space group that each started in, its formation energy in eV per atom and its height in meV per atom above that mixture's plane, which isn't unique, as the mixture has fewer phases than elements:
MnB4O7 (Pbca) -2.627, 0
MnO2 (P42/mnm) -1.793, 0
AgB3O5 (Pna21) -2.267, +1
Ag2B8O13 (P21/c) -2.349, +3
MnO2 (C2/m) -1.785, +7
B2O3 (P3121) -2.640, +11
MnO2 (Pnma) -1.781, +12
MnB4O7 (Cmcm) -2.612, +15
Mn4AgO8 (I4/m) -1.658, +24
Ag3B5O9 (P212121) -2.017, +26
MnBO3 (C2/c) -2.336, +28
MnBO3 (R-3c) -2.335, +30
Mn7O13 (P-1) -1.826, +38
Mn6O11 (P-1) -1.834, +42
MnBO3 (P-1) -2.321, +43
Mn4O7 (P-1) -1.874, +48
Mn5O9 (P-1) -1.842, +53
Mn5O8 (C2/m) -1.955, +56
MnB2O4 (P21/c) -2.551, +58
Mn7BO12 (I41/acd) -2.090, +60
AgB2O4 (I-42d) -1.931, +64
MnB2O4 (C2/c) -2.544, +65
AgBO2 (Pbcn) -1.721, +68
Mn2O3 (Pbca) -2.008, +69
Mn2O3 (Ia-3) -2.004, +73
Mn4B6O13 (I-43m) -2.526, +74
Mn3O5 (P-1) -1.897, +74
Mn3O5 (C2/c) -1.896, +75
Mn3Ag4O8 (R32) -1.140, +77
Mn7O12 (Im-3) -1.864, +78
Mn15O28 (P-1) -1.774, +84
MnAgO2 (C2/m) -1.342, +89
MnAgO2 (Cmcm) -1.342, +89
Mn2BO4 (P21/c) -2.315, +90
Mn6O11 (P63/mmc) -1.785, +92
Mn2BO4 (Pnma) -2.302, +102
Mn2O3 (C2/c) -1.968, +110
Mn3Ag3O8 (R-3m) -1.150, +129
Mn3O4 (I41/amd) -2.063, +137
MnAgO2 (R-3m) -1.291, +140
Mn5O8 (F-43m) -1.868, +143
Mn3O4 (I41/a) -2.055, +144
Mn5O8 (R-3m) -1.867, +145
Mn2O3 (R-3c) -1.921, +157
Mn3O4 (C2/m) -2.040, +159
Mn3BO5 (P2/m) -2.254, +172
Ag3BO3 (R-3c) -1.000, +174
Mn3B2O6 (Pnnm) -2.397, +175
Mn3O4 (Pbcm) -2.018, +182
Mn3BO5 (Pbam) -2.245, +182
MnAgO3 (R-3) -1.019, +200
MnAgO3 (Cm) -1.000, +219
Ag3BO3 (R32) -0.925, +249
MnAg3O4 (C2/c) -0.635, +259
Mn3AgO8 (C2/m) -1.140, +294
Ag3O (P-31m) -0.055, +296
Ag2O (Pn-3m) -0.055, +298
Ag2O (Cmce) -0.055, +298
MnAgO4 (P21/c) -0.767, +309
Ag2O (Ibam) -0.036, +317
MnAgO4 (Cmcm) -0.759, +317
Mn2Ag2O7 (P-1) -0.820, +321
MnAgO4 (Pnma) -0.751, +326
Ag (Fm-3m) 0.000, +346
Ag (P63/mmc) 0.001, +347
Ag (P63/mmc) 0.004, +350
AgO (P21/c) 0.000, +358
AgO (I41/a) 0.003, +360
O2 (C2/m) 0.000, +368
O2 (C2/m) 0.000, +369
O2 (P41212) 0.003, +372
Ag4O3 (I41/amd) 0.021, +376
Ag4O3 (P4/mmm) 0.040, +396
AgO (C2/c) 0.040, +397
AgO (Cccm) 0.040, +397
Mn9O10 (P-1) -1.991, +401
Mn8O21 (P-1) -1.142, +405
Mn10O11 (P-1) -1.990, +413
Ag2O (P-3m1) 0.062, +415
Mn10O11 (P-1) -1.971, +432
Ag3O4 (P21/c) 0.097, +456
Mn17O18 (P-1) -1.985, +458
Mn2O7 (P21/c) -0.839, +479
Ag2O3 (Fdd2) 0.132, +492
MnO (Fm-3m) -2.009, +496
MnO (Pmmn) -2.009, +496
MnO3 (Imma) -0.938, +498
MnO (P63mc) -1.961, +544
MnO (I-4m2) -1.949, +556
MnAg4 (I4/m) 0.027, +1232
Mn9Ag31 (P4/m) 0.035, +1348
Mn2Ag5 (C2/m) 0.043, +1616
MnAg2 (I4/mmm) 0.050, +1827
MnAg (Pm-3m) 0.097, +2590
B6O (R-3m) -0.770, +4490
Mn (I-43m) 0.000, +4641
Mn (P4132) 0.033, +4674
Mn (Fm-3m) 0.045, +4686
B36O5 (P-1) -0.641, +4738
Mn23B6 (Fm-3m) -0.181, +4757
Mn3B (I-4) -0.239, +4761
Mn3B (Pnma) -0.218, +4782
Mn3B (Cmcm) -0.214, +4786
Mn2B (Fddd) -0.328, +4792
Mn2B (I4/mcm) -0.325, +4794
B84O11 (P1) -0.605, +4810
Mn7B3 (P63mc) -0.225, +4847
Mn5B3 (I4/mcm) -0.319, +4860
B8O (P21/m) -0.577, +4864
B8O (Cm) -0.577, +4864
B8O (Pm) -0.576, +4865
Mn3B2 (P4/mbm) -0.315, +4900
MnB (Pnma) -0.430, +4928
MnB (Cmcm) -0.429, +4930
Mn4B3 (Pnma) -0.325, +4931
MnB (I41/amd) -0.427, +4932
Mn4B3 (C2/c) -0.298, +4958
Mn5B6 (Cmmm) -0.380, +5044
Mn3B4 (Immm) -0.351, +5110
Mn2B3 (Cmcm) -0.321, +5180
MnB2 (P63/mmc) -0.273, +5324
MnB2 (P6/mmm) -0.247, +5351
MnB4 (P21/c) -0.223, +5565
MnB4 (Pnnm) -0.219, +5569
MnB4 (Immm) -0.208, +5580
B (R-3m) 0.000, +6075
B (Pnnm) 0.027, +6102
B (R-3m) 0.051, +6126
B (P42/nnm) 0.135, +6211

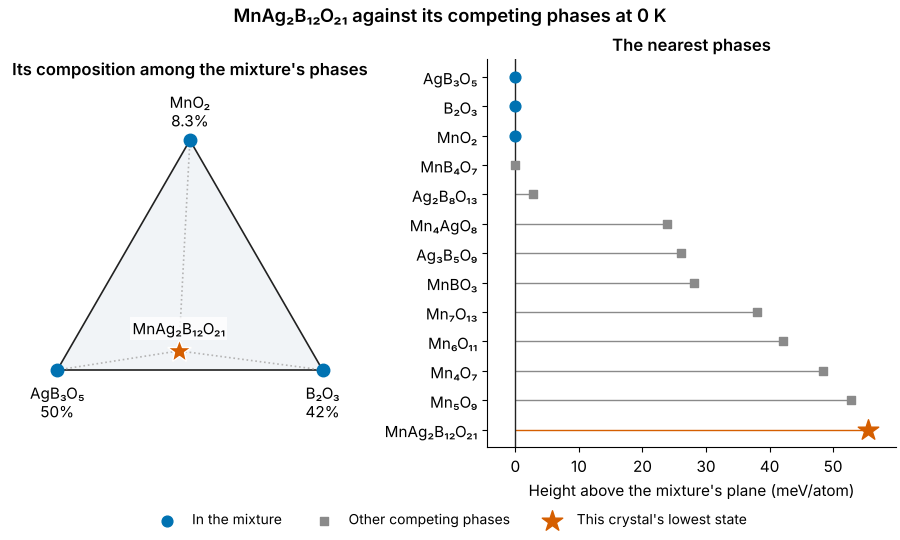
At 0 K the lowest state of MnAg2B12O21 lies 55.4 meV/atom above the lowest mixture of the competing phases that were tried, which by shares of the atoms is 50% AgB3O5, 42% B2O3 and 8.3% MnO2. On the right, the lowest form of each nearby phase is set against a plane through the mixture's energies. With fewer phases than elements that plane isn't unique, so the other phases' heights depend on its choice.

## The polymorphs against temperature

A polymorph is one ordered structure, or one framework with all its orderings, and states of nearly the same structure count as one. Its free energy is its static energy, with the free energy of its own orderings if it has any, plus harmonic vibrations, which for a framework are interpolated between those of up to three orderings. The symmetry copies of a framework's lowest ordering don't count as entropy in it, though some may remain where its symmetry wasn't found. Polymorphs don't mix: at each temperature the crystal takes the one of lowest free energy. The harmonic estimate flatters floppy frameworks, above all when hot, and knows nothing of melting. Orderings are worked out for only a few frameworks at most, so any other polymorph has no entropy of mixing, and its free energy is an upper bound.

The polymorphs in order of free energy at 300 K, with the space group (at a tolerance of its own, so it can differ from the other tables') and the volume in Å³/atom of the lowest state, and the energy in meV per atom above the products: static, and then the free energy at 100, 300, 600 and 900 K:
S1, P-3, 10.05: +55.4; +51.3, +49.3, +57.7, +65.8
S2, P1, 9.92: +61.5; +57.6, +55.6, +64.2, +72.5
S3, P1, 10.54: +61.9; +58.7, +56.2, +64.0, +71.5
S5, P1, 11.10: +65.7; +62.5, +59.5, +66.4, +73.1
S7, P1, 9.92: +67.7; +63.2, +60.5, +67.8, +74.7
S8, P1, 10.69: +68.0; +64.6, +61.9, +69.6, +77.0
F1, P1, 10.24: +65.7; +63.5, +62.1, +71.9, +81.5 (orderings of one framework)
S11, P1, 10.72: +70.2; +66.4, +62.7, +68.5, +74.0
S12, P1, 10.99: +70.3; +67.1, +64.2, +71.6, +78.7
F2, P1, 10.58: +69.2; +66.6, +64.3, +72.7, +81.0 (orderings of one framework)
S13, P1, 10.89: +70.3; +67.4, +64.5, +72.0, +79.4
S20, P1, 10.40: +72.5; +68.5, +64.9, +70.8, +76.4
F3, P1, 10.73: +70.2; +67.7, +65.9, +74.9, +83.7 (orderings of one framework)
S38, Cm, 10.35: +76.3; +71.0, +66.6, +70.9, +74.9
S37, P1, 10.64: +76.1; +71.4, +66.9, +71.1, +75.0
S48, P1, 13.63: +77.7; +73.8, +68.8, +72.6, +76.2
S50, P1, 11.55: +78.2; +73.9, +68.9, +72.4, +75.7
S86, P1, 13.68: +81.9; +77.8, +71.4, +73.0, +74.4 (soft modes, so its free energy is rough)
S113, P1, 13.92: +83.5; +79.2, +72.7, +74.0, +75.2 (soft modes, so its free energy is rough)
S153, P1, 9.11: +85.6; +81.8, +82.4, +95.0, +107.2 (vibrations borrowed from the most alike state)
S291, P1, 10.78: +92.1; +88.2, +85.0, +91.3, +97.2 (vibrations borrowed from the most alike state)

Would MnAg2B12O21 split into other compounds? At each temperature in K, its lowest polymorph, that polymorph's free energy in meV per atom above the products', so that it splits where this is positive, and the reaction:
0 (static): S1, +55.4; MnAg2B12O21 → MnO2 + 3 B2O3 + 2 AgB3O5
100: S1, +51.3; MnAg2B12O21 → 3 B2O3 + MnO2 + 2 AgB3O5
200: S1, +50.0; MnAg2B12O21 → 2 B2O3 + MnO2 + Ag2B8O13
300: S1, +49.3; MnAg2B12O21 → MnO2 + Ag2B8O13 + 2 B2O3
450: S1, +53.5; 2 MnAg2B12O21 → 2 MnB4O7 + 2 Ag2B8O13 + O2 (gas)
600: S1, +57.7; 2 MnAg2B12O21 → 2 MnB4O7 + 2 Ag2B8O13 + O2 (gas)
750: S1, +61.8; 2 MnAg2B12O21 → 2 MnB4O7 + 2 Ag2B8O13 + O2 (gas)
900: S1, +65.8; 2 MnAg2B12O21 → 2 MnB4O7 + 2 Ag2B8O13 + O2 (gas)

In this potential, at 100 K MnAg2B12O21 is unstable, and would split into AgB3O5, B2O3 and MnO2; at 200 and 300 K it is unstable, and would split into Ag2B8O13, B2O3 and MnO2; at 450, 600, 750 and 900 K it is unstable, and would split into Ag2B8O13, MnB4O7 and O2 gas. The products are the lowest mixture of the competing phases at each temperature, as ordered harmonic solids or ideal gases at 1 bar. There are no liquids, so a temperature at which a gas appears is rough. They form no solid solutions, which flatters a hot crystal. Nothing here says how fast it would split. Among the products at 0 K, AgB3O5 came from a known structure with an element swapped.

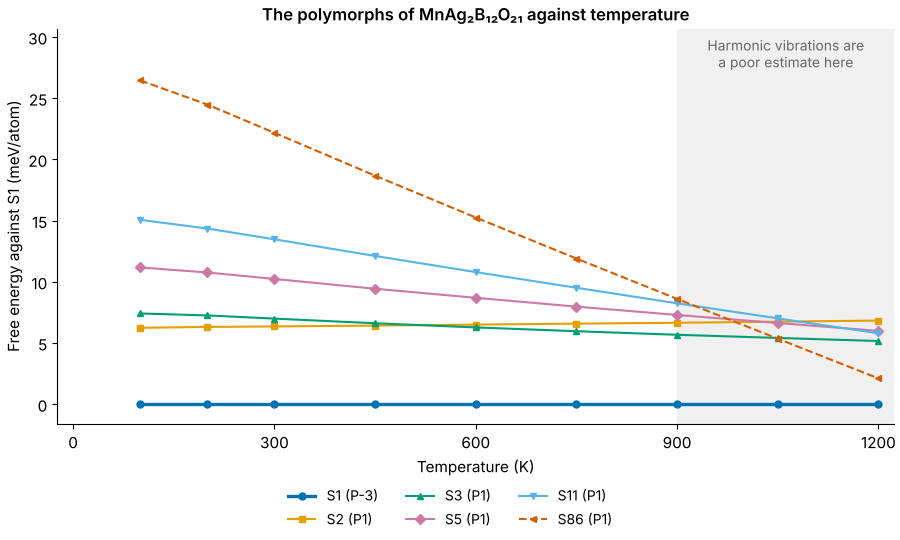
The free energies of the 6 polymorphs that come nearest to the lowest at some temperature up to 900 K, each with harmonic vibrations and any orderings of its own. The lowest is S1 from 100 to 900 K. The next is S2 at 300 K, 6.4 meV/atom higher, and S3 at 900 K, 5.7 meV/atom higher. Dashed lines are rough: S86 owes much to soft modes, where the harmonic estimate is poor.

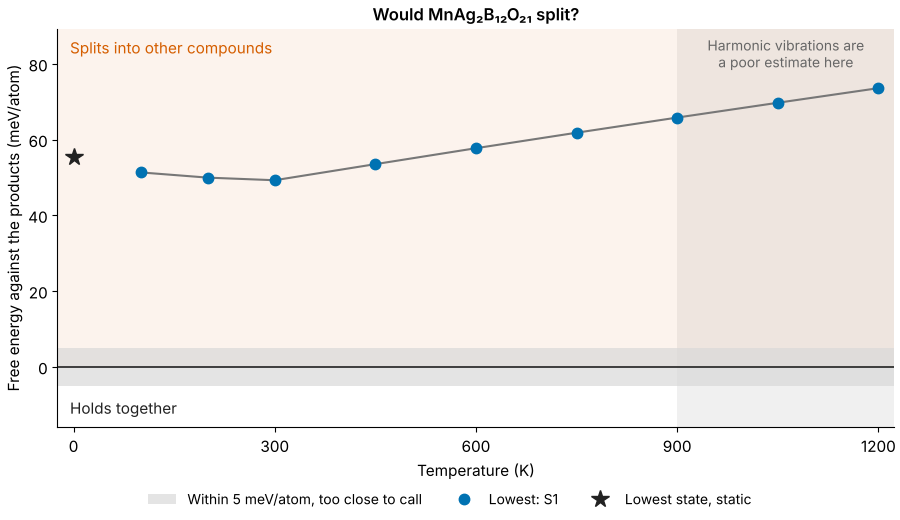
The free energy of the lowest polymorph against the lowest products at each temperature, in the learned potential with harmonic vibrations on both sides. It lies at +49.3 meV/atom at 300 K and +65.8 at 900 K. The products are Ag2B8O13, B2O3 and MnO2 at 300 K, and Ag2B8O13, MnB4O7 and O2 gas at 900 K. They form no solid solutions, and nothing is allowed to melt.
